# Isotope shifts of the vibrations: BaTi4Ge8, polymorph S1

BaTi4Ge8 is treated as an alloy, with no charges.

The modes are from r²SCAN+rVV10, in our DFT code. The log of the vibrations tells of the occupations.

Changing an isotope changes the masses and leaves the force constants alone, so the shifts show which atoms each line belongs to. The dynamical matrix was built again from the force constants that were calculated for the vibrations at Γ, with each of the elements below in turn given another mass, and modes were paired by the overlap of their eigenvectors. A star marks a pair whose squared overlap is under 0.7, where the new mass mixes neighbouring modes and the shift means little. The masses are physical constants.

| Element | Usual mass (amu) | Substituted mass (amu) |
| --- | --- | --- |
| Ti | 47.867 | 49.945 |
| Ge | 72.630 | 75.921 |
| Ba | 137.327 | 133.905 |

| cm⁻¹ | Symmetry | Ti's share (%), and shift with ⁵⁰Ti (cm⁻¹) | Ge's share (%), and shift with ⁷⁶Ge (cm⁻¹) | Ba's share (%), and shift with ¹³⁴Ba (cm⁻¹) |
| --- | --- | --- | --- | --- |
| 38.9 | B2 | 16, -0.13 | 59, -0.51 | 26, 0.12 |
| 41.6 | B1 | 16, -0.14 | 64, -0.59 | 20, 0.11 |
| 46.1 | B1 | 24, -0.23 | 63, -0.64 | 13, 0.08 |
| 51.3 | B2 | 14, -0.15 | 38, -0.44 | 48, 0.31 |
| 60.4 | B1 | 9, -0.12 | 78, -1.04 | 13, 0.10 |
| 70.2 | B1 | 24, -0.37 | 74, -1.15 | 1, 0.01 |
| 73.7 | A1 | 9, -0.15 | 33, -0.57 | 57, 0.52 |
| 75.1 | B2 | 14, -0.23 | 40, -0.66 | 46, 0.44 |
| 79.2 | A1 | 9, -0.15 | 27, -0.48 | 64, 0.64 |
| 85.3 | B2 | 12, -0.23 | 33, -0.62 | 55, 0.60 |
| 86.4 | A1 | 11, -0.20 | 62, -1.16 | 28, 0.32 |
| 87.8 | B1 | 5, -0.09 | 67, -1.30 | 28, 0.31 |
| 96.1 | B1 | 9, -0.20 | 61, -1.30 | 30, 0.36 |
| 97.8 | A1 | 12, -0.25 | 80, -1.71 | 8, 0.11 |
| 99.5 | B2 | 6, -0.12 | 86, -1.87 | 9, 0.11 |
| 101.3 | B1 | 22, -0.49 | 67, -1.50 | 11, 0.14 |
| 114.0 | A2 | 0, 0.00 | 100, -2.50 | 0, 0.00 |
| 116.8 | B1 | 8, -0.21 | 89, -2.28 | 3, 0.04 |
| 118.8 | A2 | 0, 0.00 | 100, -2.60 | 0, 0.00 |
| 122.5 | A1 | 5, -0.13 | 82, -2.19 | 14, 0.22 |
| 130.7 | A1 | 20, -0.56 | 77, -2.23 | 3, 0.05 |
| 132.8 | B1 | 19, -0.57 | 71, -2.10 | 10, 0.15 |
| 137.1 | B1 | 11, -0.32 | 70, -2.11 | 19, 0.35 |
| 137.9 | A1 | 16, -0.47 | 82, -2.50 | 2, 0.04 |
| 144.0 | B2 | 51, -1.57 | 49, -1.59 | 0, 0.00 |
| 144.9 | B1 | 6, -0.17 | 61, -1.90 | 34, 0.63 |
| 147.5 | A1 | 10, -0.34 | 89, -2.92 | 1, 0.02 |
| 151.4 | A1 | 11, -0.33 | 87, -2.87 | 2, 0.05 |
| 166.2 | B2 | 25, -1.11 | 75, -2.94 | 0, 0.00 |
| 166.4 | A1 | 17, -0.61 | 83, -3.03 | 0, 0.01 |
| 170.6 | B2 | 26, -0.78 | 74, -2.65 | 0, 0.00 |
| 173.4 | A1 | 3, -0.13 | 96, -3.64 | 1, 0.02 |
| 173.7 | B1 | 33, -1.25 | 66, -2.56 | 1, 0.03 |
| 175.9 | A2 | 14, -0.56 | 86, -3.36 | 0, 0.00 |
| 176.7 | B2 | 30, -1.17 | 69, -2.71 | 1, 0.02 |
| 182.2 | A1 | 11, -0.50 | 88, -3.59 | 1, 0.02 |
| 184.5 | A1 | 8, -0.33 | 91, -3.70 | 0, 0.00 |
| 186.1 | B2 | 28, -1.08 | 72, -2.95 | 0, 0.01 |
| 187.6 | A1 | 22, -0.83 | 77, -3.15 | 1, 0.02 |
| 191.7 | B1 | 4, -0.19 | 96, -4.03 | 0, 0.00 |
| 200.7 | B1 | 5, -0.21 | 95, -4.18 | 1, 0.02 |
| 203.9 | B1 | 7, -0.32 | 93, -4.15 | 0, 0.00 |
| 204.0 | A1 | 8, -0.39 | 91, -4.10 | 1, 0.02 |
| 206.4 | B2 | 97, -4.20 | 3, -0.14 | 0, 0.00 |
| 208.2 | A2 | 95, -4.17 | 5, -0.26 | 0, 0.00 |
| 209.7 | B1 | 6, -0.28 | 94, -4.36 | 0, 0.00 |
| 213.7 | A1 | 20, -0.98 | 80, -3.84 | 0, 0.01 |
| 215.6 | A1 | 12, -0.60 | 88, -4.15 | 0, 0.00 |
| 216.8 | B2 | 16, -0.83 | 84, -4.13 | 0, 0.00 |
| 220.4 | B1 | 1, -0.03 | 99, -4.80 | 0, 0.00 |
| 222.7 | B2 | 26, -1.08 | 74, -3.46 | 0, 0.00 |
| 224.3 | A2 | 1, -0.05 | 99, -4.89 | 0, 0.00 |
| 226.3 | A2 | 2, -0.09 | 98, -4.81 | 0, 0.00 |
| 232.3 | B2 | 3, -0.13 | 97, -4.95 | 0, 0.00 |
| 233.6 | A1 | 83, -4.21 | 17, -1.08 | 0, 0.00 |
| 235.2 | A2 | 88, -4.30 | 12, -0.57 | 0, 0.00 |
| 236.8 | A1 | 67, -3.16 | 33, -1.51 | 0, 0.00 |
| 237.7 | B1 | 72, -3.58 | 28, -1.45 | 0, 0.00 |
| 239.2 | B1 | 78, -3.95 | 21, -1.14 | 0, 0.00 |
| 242.7 | B1 | 76, -3.78 | 24, -1.21 | 0, 0.00 |
| 246.0 | A1 | 70, -3.70 | 30, -1.62 | 0, 0.00 |
| 248.2 | A1 | 92, -4.71 | 8, -0.39 | 0, 0.00 |
| 252.0 | A1 | 58, -2.94 | 42, -2.17 | 0, 0.00 |
| 258.3 | B2 | 63, -3.32 | 37, -2.03 | 0, 0.00 |
| 258.5 | A1 | 54, -2.86 | 46, -2.51 | 0, 0.00 |
| 258.5 | B1 | 62, -3.37 | 38, -2.09 | 0, 0.00 |
| 263.2 | B1 | 68, -3.70 | 32, -1.79 | 0, 0.00 |
| 266.1 | B1 | 73, -4.05 | 27, -1.54 | 0, 0.00 |
| 266.6 | B2 | 57, -3.22 | 43, -2.51 | 0, 0.00 |
| 269.8 | B2 | 51, -2.81 | 49, -2.84 | 0, 0.00 |
| 271.4 | B1 | 75, -4.24 | 25, -1.49 | 0, 0.00 |
| 281.2 | B1 | 67, -3.91 | 33, -2.03 | 0, 0.00 |
| 284.8 | B2 | 46, -2.73 | 54, -3.29 | 0, 0.00 |
| 285.6 | A1 | 84, -4.98 | 16, -1.00 | 0, 0.00 |
| 316.3 | A1 | 68, -4.48 | 32, -2.17 | 0, 0.00 |

For a small change of mass, or a mode that the element dominates, and unless the mode mixes with a near one of its own symmetry, a shift is close to ω[√(1 − s(1 − m/m′)) − 1], where m and m′ are the two masses and s is the element's share of the kinetic energy. That is exact for a diatomic molecule, and for any mode to first order in the change of mass. For the mode at 286 cm⁻¹ (A1) with ⁵⁰Ti that is 285.6 × [√(1 − 0.835 × 0.0416) − 1] = -5.01 cm⁻¹, against -4.98 from the whole matrix. The shifts are harmonic, and leave out the change of volume and the disorder of a mixture of isotopes.

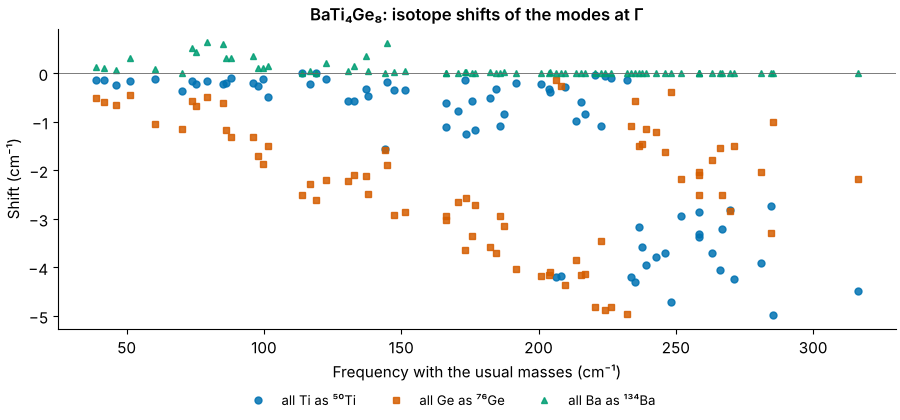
How far each real mode at Γ of polymorph S1 of BaTi4Ge8 moves when all atoms of one element are given another isotope's mass.
